# Thermoelectric transport: BaSrHgPbO4, polymorph F1

The bands are VASP's, in r²SCAN, with a Hubbard U where the polymorph has one.

The nominal charges in BaSrHgPbO4 are Ba +2, Sr +2, Hg +2, Pb +2 and O -2.

## Thermoelectric transport in BaSrHgPbO4 (F1)

The values are those of one ordering, F1-1, which stands for 99% of the polymorph at 300 K. The other orderings are left out, and so is the scattering by disorder. The bands, and any rates of scattering, are those of the calculation of the carriers.

### From the bands alone

The Seebeck coefficient S is the mean entropy that a carrier takes with it, over its charge. It depends on how the time between collisions changes with energy, and not on its size, so with few carriers, all of one kind, the bands nearly settle it. Rigid bands are filled to each doping. Two simple models show how much it hangs on the scattering: one time for all carriers, and a rate in proportion to the density of states, as sound waves give. σ/τ is the conductivity for each second of that one time. A mean S is tr(σS)/tr σ, in which each direction counts by its conductivity, so off-diagonal terms can put it outside the three entries shown. The second model's rate can turn the sign of S, which is that model's doing and no prediction. Where heat excites about as many carriers as the doping gives, electrons and holes cancel in S, which then hangs on the gap and on the ratio of their times.

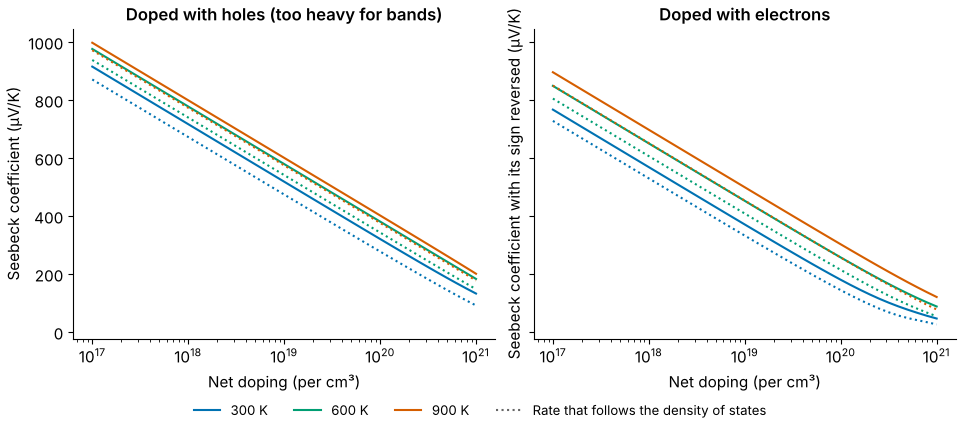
The Seebeck coefficient of BaSrHgPbO4 (F1) from its bands alone, for grains side by side. Solid lines give every carrier the same time between collisions, and dotted ones a rate of scattering in proportion to the density of states. Where the carriers are too heavy for bands, the values are only formal.

With holes, which are too heavy for band transport, so that these are formal values, BoltzTraP2's sums give the following, with S in μV/K:

| T (K) | Net doping per cm³ | Fermi level into the band (eV) | S xx | S yy | S zz | Mean S | Mean S in the second model | σ/τ (S/(m s)) |
| --- | --- | --- | --- | --- | --- | --- | --- | --- |
| 300 | 10¹⁷ | −0.213 | +883 | +934 | +922 | +915 | +871 | 6.21×10¹⁴ |
| 300 | 3×10¹⁷ | −0.184 | +789 | +839 | +828 | +821 | +776 | 1.86×10¹⁵ |
| 300 | 10¹⁸ | −0.153 | +685 | +735 | +724 | +717 | +673 | 6.21×10¹⁵ |
| 300 | 3×10¹⁸ | −0.125 | +590 | +640 | +629 | +622 | +578 | 1.86×10¹⁶ |
| 300 | 10¹⁹ | −0.094 | +486 | +537 | +526 | +519 | +474 | 6.21×10¹⁶ |
| 300 | 3×10¹⁹ | −0.065 | +391 | +443 | +431 | +424 | +380 | 1.86×10¹⁷ |
| 300 | 10²⁰ | −0.032 | +287 | +340 | +328 | +321 | +278 | 6.21×10¹⁷ |
| 300 | 3×10²⁰ | +0.001 | +192 | +248 | +235 | +228 | +186 | 1.85×10¹⁸ |
| 300 | 10²¹ | +0.049 | +88 | +152 | +139 | +133 | +92 | 5.93×10¹⁸ |
| 600 | 10¹⁷ | −0.481 | +940 | +994 | +980 | +976 | +938 | 4.96×10¹⁴ |
| 600 | 3×10¹⁷ | −0.425 | +846 | +899 | +886 | +881 | +843 | 1.49×10¹⁵ |
| 600 | 10¹⁸ | −0.362 | +742 | +795 | +782 | +778 | +740 | 4.96×10¹⁵ |
| 600 | 3×10¹⁸ | −0.306 | +647 | +701 | +687 | +683 | +645 | 1.49×10¹⁶ |
| 600 | 10¹⁹ | −0.243 | +544 | +597 | +583 | +579 | +541 | 4.96×10¹⁶ |
| 600 | 3×10¹⁹ | −0.186 | +449 | +502 | +489 | +485 | +447 | 1.48×10¹⁷ |
| 600 | 10²⁰ | −0.123 | +345 | +399 | +385 | +381 | +343 | 4.92×10¹⁷ |
| 600 | 3×10²⁰ | −0.063 | +251 | +304 | +290 | +286 | +249 | 1.45×10¹⁸ |
| 600 | 10²¹ | +0.010 | +148 | +199 | +186 | +183 | +148 | 4.55×10¹⁸ |
| 900 | 10¹⁷ | −0.769 | +972 | +1011 | +999 | +998 | +972 | 3.81×10¹⁴ |
| 900 | 3×10¹⁷ | −0.684 | +877 | +916 | +905 | +903 | +877 | 1.14×10¹⁵ |
| 900 | 10¹⁸ | −0.591 | +774 | +812 | +801 | +799 | +773 | 3.81×10¹⁵ |
| 900 | 3×10¹⁸ | −0.505 | +679 | +718 | +706 | +705 | +679 | 1.14×10¹⁶ |
| 900 | 10¹⁹ | −0.412 | +575 | +614 | +603 | +601 | +575 | 3.80×10¹⁶ |
| 900 | 3×10¹⁹ | −0.326 | +481 | +519 | +508 | +506 | +480 | 1.14×10¹⁷ |
| 900 | 10²⁰ | −0.232 | +377 | +415 | +404 | +402 | +376 | 3.78×10¹⁷ |
| 900 | 3×10²⁰ | −0.144 | +282 | +320 | +309 | +307 | +282 | 1.11×10¹⁸ |
| 900 | 10²¹ | −0.042 | +178 | +213 | +202 | +201 | +178 | 3.50×10¹⁸ |

With four different tenths of the k-points left out of the fit, the mean S at 300 K and 10¹⁹ holes per cm³ is +518.7, +518.5, +518.6 and +518.5.

With electrons, BoltzTraP2's sums give the following, with S in μV/K:

| T (K) | Net doping per cm³ | Fermi level into the band (eV) | S xx | S yy | S zz | Mean S | Mean S in the second model | σ/τ (S/(m s)) |
| --- | --- | --- | --- | --- | --- | --- | --- | --- |
| 300 | 10¹⁷ | −0.169 | −786 | −774 | −755 | −767 | −728 | 2.20×10¹⁵ |
| 300 | 3×10¹⁷ | −0.141 | −692 | −679 | −660 | −672 | −633 | 6.60×10¹⁵ |
| 300 | 10¹⁸ | −0.109 | −588 | −576 | −557 | −569 | −530 | 2.20×10¹⁶ |
| 300 | 3×10¹⁸ | −0.081 | −493 | −481 | −462 | −474 | −435 | 6.60×10¹⁶ |
| 300 | 10¹⁹ | −0.049 | −390 | −378 | −359 | −371 | −333 | 2.20×10¹⁷ |
| 300 | 3×10¹⁹ | −0.017 | −296 | −285 | −265 | −278 | −240 | 6.62×10¹⁷ |
| 300 | 10²⁰ | +0.024 | −196 | −187 | −166 | −180 | −144 | 2.21×10¹⁸ |
| 300 | 3×10²⁰ | +0.081 | −116 | −111 | −85 | −104 | −71 | 6.51×10¹⁸ |
| 300 | 10²¹ | +0.193 | −50 | −54 | −36 | −47 | −26 | 1.94×10¹⁹ |
| 600 | 10¹⁷ | −0.389 | −864 | −860 | −827 | −849 | −805 | 2.11×10¹⁵ |
| 600 | 3×10¹⁷ | −0.332 | −769 | −766 | −732 | −754 | −710 | 6.33×10¹⁵ |
| 600 | 10¹⁸ | −0.270 | −665 | −662 | −628 | −650 | −607 | 2.11×10¹⁶ |
| 600 | 3×10¹⁸ | −0.213 | −571 | −567 | −534 | −556 | −512 | 6.32×10¹⁶ |
| 600 | 10¹⁹ | −0.150 | −467 | −464 | −430 | −452 | −409 | 2.11×10¹⁷ |
| 600 | 3×10¹⁹ | −0.091 | −373 | −370 | −336 | −358 | −315 | 6.31×10¹⁷ |
| 600 | 10²⁰ | −0.021 | −270 | −269 | −235 | −257 | −214 | 2.09×10¹⁸ |
| 600 | 3×10²⁰ | +0.056 | −180 | −181 | −147 | −170 | −129 | 6.11×10¹⁸ |
| 600 | 10²¹ | +0.181 | −93 | −99 | −74 | −88 | −54 | 1.84×10¹⁹ |
| 900 | 10¹⁷ | −0.631 | −908 | −909 | −873 | −896 | −850 | 1.94×10¹⁵ |
| 900 | 3×10¹⁷ | −0.545 | −813 | −814 | −778 | −801 | −755 | 5.83×10¹⁵ |
| 900 | 10¹⁸ | −0.452 | −709 | −711 | −674 | −697 | −651 | 1.94×10¹⁶ |
| 900 | 3×10¹⁸ | −0.367 | −615 | −616 | −580 | −603 | −557 | 5.83×10¹⁶ |
| 900 | 10¹⁹ | −0.273 | −511 | −512 | −476 | −499 | −453 | 1.94×10¹⁷ |
| 900 | 3×10¹⁹ | −0.186 | −417 | −418 | −382 | −405 | −359 | 5.81×10¹⁷ |
| 900 | 10²⁰ | −0.087 | −314 | −316 | −280 | −303 | −257 | 1.92×10¹⁸ |
| 900 | 3×10²⁰ | +0.014 | −222 | −225 | −190 | −212 | −167 | 5.60×10¹⁸ |
| 900 | 10²¹ | +0.158 | −128 | −132 | −103 | −121 | −78 | 1.69×10¹⁹ |

With four different tenths of the k-points left out of the fit, the mean S at 300 K and 10¹⁹ electrons per cm³ is −370.1, −370.7, −370.9 and −371.1.

### With calculated scattering

The power factor S²σ needs the time between collisions, which the calculation of the mobility gave state by state. The figure of merit is zT = S²σT/(κₑ + κₗ), where κₑ is the heat that the carriers conduct and κₗ the lattice's. The means are for grains side by side, which is the most that a polycrystal can conduct. In their Seebeck coefficient each direction counts by its conductivity, whereas AMSET's printout, shown with the mobility, has the plain mean. By convention here, the highest power factor is sought only where the Seebeck coefficient is at least 100 μV/K in size, and the highest zT at any doping. L = κₑ/σT is the Lorenz number, which tends to π²k²/3e² in a metal. The lattice's conductivity is the polymorph's mean from its phonons in the learned potential, with that calculation's limits, which grow when it is hot: 3.7 W/(m K) at 300 K, 2.0 W/(m K) at 600 K and 1.4 W/(m K) at 900 K.

With electrons at 300 K, the tensors that AMSET returned give:

| Electrons per cm³ | σ (S/cm) | S (μV/K) | S²σ (μW/(cm K²)) | κₑ (W/(m K)) | L (10⁻⁸ V²/K²) | zT |
| --- | --- | --- | --- | --- | --- | --- |
| 3×10¹⁷ | 0.416 | −613 | 0.156 | 1.43×10⁻⁴ | 1.14 | 0.0013 |
| 10¹⁸ | 1.31 | −512 | 0.344 | 4.62×10⁻⁴ | 1.17 | 0.0028 |
| 3×10¹⁸ | 3.65 | −421 | 0.648 | 0.00134 | 1.22 | 0.0053 |
| 10¹⁹ | 10.9 | −323 | 1.14 | 0.00428 | 1.30 | 0.0093 |
| 3×10¹⁹ | 29.4 | −235 | 1.62 | 0.0126 | 1.42 | 0.013 |
| 10²⁰ | 82.2 | −149 | 1.82 | 0.0407 | 1.65 | 0.015 |
| 3×10²⁰ | 206 | −90 | 1.68 | 0.113 | 1.83 | 0.013 |
| 10²¹ | 541 | −44 | 1.02 | 0.321 | 1.98 | 0.0077 |

The power factor peaks, between those rows, at 1.82 μW/(cm K²), with 1.1×10²⁰ electrons per cm³ and S = −140 μV/K. The coarser mesh gives 1.86. The figure of merit peaks, between those rows, at 0.0146, with 1.1×10²⁰ electrons per cm³ and S = −144 μV/K. The coarser mesh gives 0.0150. The best row has zT = 1.82×10⁻⁴ W/(m K²) × 300 K / (0.0407 + 3.68) W/(m K) = 0.015.

With electrons at 600 K, the tensors that AMSET returned give:

| Electrons per cm³ | σ (S/cm) | S (μV/K) | S²σ (μW/(cm K²)) | κₑ (W/(m K)) | L (10⁻⁸ V²/K²) | zT |
| --- | --- | --- | --- | --- | --- | --- |
| 3×10¹⁷ | 0.124 | −723 | 0.0647 | 1.20×10⁻⁴ | 1.61 | 0.0020 |
| 10¹⁸ | 0.407 | −621 | 0.157 | 3.94×10⁻⁴ | 1.61 | 0.0048 |
| 3×10¹⁸ | 1.20 | −528 | 0.333 | 0.00116 | 1.62 | 0.010 |
| 10¹⁹ | 3.85 | −427 | 0.703 | 0.00378 | 1.64 | 0.021 |
| 3×10¹⁹ | 11.1 | −337 | 1.25 | 0.0110 | 1.66 | 0.038 |
| 10²⁰ | 34.4 | −241 | 1.99 | 0.0353 | 1.71 | 0.060 |
| 3×10²⁰ | 93.6 | −161 | 2.43 | 0.0998 | 1.78 | 0.071 |
| 10²¹ | 262 | −88 | 2.01 | 0.297 | 1.89 | 0.054 |

The power factor peaks, between those rows, at 2.44 μW/(cm K²), with 3.6×10²⁰ electrons per cm³ and S = −149 μV/K. The coarser mesh gives 2.48. The figure of merit peaks, between those rows, at 0.0706, with 3.2×10²⁰ electrons per cm³ and S = −157 μV/K. The coarser mesh gives 0.0718. The best row has zT = 2.43×10⁻⁴ W/(m K²) × 600 K / (0.0998 + 1.96) W/(m K) = 0.071.

With electrons at 900 K, the tensors that AMSET returned give:

| Electrons per cm³ | σ (S/cm) | S (μV/K) | S²σ (μW/(cm K²)) | κₑ (W/(m K)) | L (10⁻⁸ V²/K²) | zT |
| --- | --- | --- | --- | --- | --- | --- |
| 3×10¹⁷ | 0.0673 | −785 | 0.0415 | 9.23×10⁻⁵ | 1.52 | 0.0026 |
| 10¹⁸ | 0.223 | −682 | 0.104 | 3.04×10⁻⁴ | 1.51 | 0.0066 |
| 3×10¹⁸ | 0.662 | −588 | 0.229 | 9.02×10⁻⁴ | 1.51 | 0.015 |
| 10¹⁹ | 2.17 | −486 | 0.513 | 0.00295 | 1.51 | 0.032 |
| 3×10¹⁹ | 6.35 | −394 | 0.985 | 0.00866 | 1.52 | 0.062 |
| 10²⁰ | 20.3 | −294 | 1.75 | 0.0279 | 1.53 | 0.11 |
| 3×10²⁰ | 57.0 | −206 | 2.43 | 0.0798 | 1.55 | 0.15 |
| 10²¹ | 164 | −119 | 2.34 | 0.236 | 1.60 | 0.13 |

The power factor peaks, between those rows, at 2.56 μW/(cm K²), with 5.1×10²⁰ electrons per cm³ and S = −167 μV/K. The coarser mesh gives 2.57. The figure of merit peaks, between those rows, at 0.149, with 4.4×10²⁰ electrons per cm³ and S = −177 μV/K. The coarser mesh gives 0.150. The best row has zT = 2.43×10⁻⁴ W/(m K²) × 900 K / (0.0798 + 1.42) W/(m K) = 0.15.

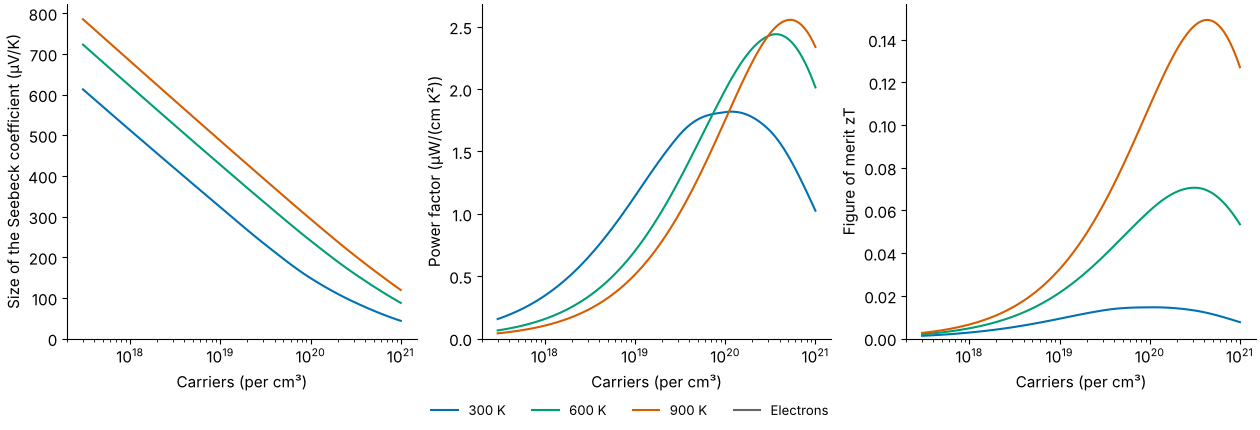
The Seebeck coefficient, power factor and figure of merit of BaSrHgPbO4 (F1) against doping, for grains side by side, with calculated scattering rates. Each curve ends at 10²¹ per cm³, or sooner where the Fermi level lies too deep in the band for these sums. The free path is too short for the Boltzmann equation for electrons at 600 and 900 K.

### Limits

The error bar on a Seebeck coefficient from the bands alone is its largest change when a tenth of the k-points is left out of the fit. An error bar on a value with calculated scattering is its change on a coarser mesh. That covers the sampling alone, and not the functional or the model. At the edges HSE06 makes the electrons 0.95 times as heavy as r²SCAN does. The mobilities rest on r²SCAN's masses, and where polar phonons rule they go about as the mass to the power −3/2. The electrons' coupling to polar phonons is α = 2.7, and AMSET's rates are only of the first order in it, so their mobility from the Boltzmann equation is rough. Along [1 −2 2] the electrons' mass is over 3, so their motion that way would be by hopping, and band transport's values along it aren't to be believed. At 600 and 900 K the electrons' free path is no more than an atomic spacing, so the Boltzmann equation fails there, with all that rests on it. No power factor is given for holes. The holes' conductivity mass is over 3 electron masses, so they would go only about an atomic spacing between collisions, and band transport doesn't describe them. The holes are so heavy that they may hop, and the Seebeck coefficient of a band then doesn't apply. The error bar on zT also has that of the lattice's conductivity, 53% at 300 K and taken as the same share when hot, added in quadrature. A power factor is only as good as the mobility, whose limits it shares, and so is zT. The bands are taken as rigid, and as they are at 0 K. Whether the crystal can be doped so far, or survives these temperatures, isn't decided here.
